# Isotope shifts of the vibrations: Mg5Zn8Sn5O4F28, polymorph F1

The nominal charges in Mg5Zn8Sn5O4F28 are Mg +2, Zn +2, Sn +2, O -2 and F -1.

The state of this polymorph that was run is F1-1.

The modes are from r²SCAN+rVV10, in our DFT code.

Changing an isotope changes the masses and leaves the force constants alone, so the shifts show which atoms each line belongs to. The dynamical matrix was built again from the force constants that were calculated for the vibrations at Γ, with each of the elements below in turn given another mass, and modes were paired by the overlap of their eigenvectors. A star marks a pair whose squared overlap is under 0.7, where the new mass mixes neighbouring modes and the shift means little. The masses are physical constants.

| Element | Usual mass (amu) | Substituted mass (amu) |
| --- | --- | --- |
| O | 15.999 | 17.999 |
| Mg | 24.305 | 25.983 |
| Zn | 65.380 | 67.925 |
| Sn | 118.710 | 123.905 |

| cm⁻¹ | Symmetry | O's share (%), and shift with ¹⁸O (cm⁻¹) | Mg's share (%), and shift with ²⁶Mg (cm⁻¹) | Zn's share (%), and shift with ⁶⁸Zn (cm⁻¹) | Sn's share (%), and shift with ¹²⁴Sn (cm⁻¹) |
| --- | --- | --- | --- | --- | --- |
| 42.7 | A | 5, -0.14 | 2, -0.03 | 23, -0.19 | 48, -0.44 |
| 50.8 | A | 2, -0.05 | 3, -0.05 | 37, -0.36 | 32, -0.37 |
| 52.7 | A | 2, -0.06 | 3, -0.05 | 21, -0.21 | 55, -0.63 |
| 56.5 | A | 2, -0.08 | 1, -0.03 | 21, -0.23 | 64, -0.77 |
| 61.2 | A | 2, -0.10 | 4, -0.08 | 18, -0.22 | 54, -0.72 |
| 62.8 | A | 2, -0.08 | 3, -0.07 | 28, -0.33 | 47, -0.63 |
| 67.7 | A | 3, -0.13 | 2, -0.04 | 27, -0.36 | 52, -0.75 |
| 73.2 | A | 3, -0.15 | 2, -0.05 | 41, -0.59 | 40, -0.65 |
| 76.0 | A | 2, -0.10 | 4, -0.10 | 22, -0.31 | 50, -0.79 |
| 77.5 | A | 2, -0.10 | 4, -0.10 | 15, -0.23 | 50, -0.84 |
| 82.0 | A | 3, -0.16 | 1, -0.03 | 37, -0.59 | 46, -0.81 |
| 83.4 | A | 0, -0.02 | 4, -0.12 | 27, -0.43 | 36, -0.64 |
| 84.6 | A | 3, -0.17 | 3, -0.10 | 38, -0.64 | 30, -0.55 |
| 90.1 | A | 2, -0.10 | 7, -0.21 | 35, -0.60 | 32, -0.63 |
| 93.1 | A | 3, -0.16 | 4, -0.13 | 41, -0.74 | 31, -0.63 |
| 93.5 | A | 3, -0.16 | 3, -0.10 | 34, -0.61 | 33, -0.67 |
| 98.9 | A | 1, -0.04 | 5, -0.16 | 30, -0.58 | 42, -0.88 |
| 101.5 | A | 2, -0.14 | 3, -0.10 | 41, -0.79 | 27, -0.56 |
| 106.8 | A | 2, -0.13 | 3, -0.12 | 31, -0.64 | 22, -0.51 |
| 109.5 | A | 2, -0.12 | 5, -0.19 | 45, -0.93 | 24, -0.54 |
| 114.1 | A | 0, -0.01 | 3, -0.14 | 35, -0.78 | 13, -0.33 |
| 115.8 | A | 3, -0.28 | 4, -0.16 | 15, -0.27 | 21, -0.53 |
| 116.3 | A | 5, -0.31 | 3, -0.13 | 41, -0.95* | 16, -0.40 |
| 120.8 | A | 1, -0.09 | 4, -0.16 | 30, -0.71 | 28, -0.77 |
| 121.9 | A | 1, -0.07 | 3, -0.11 | 21, -0.50 | 28, -0.68 |
| 123.6 | A | 1, -0.04 | 1, -0.05 | 31, -0.72 | 13, -0.30 |
| 128.1 | A | 1, -0.09 | 2, -0.11 | 15, -0.36 | 27, -0.74 |
| 129.8 | A | 0, -0.03 | 6, -0.27 | 28, -0.69 | 10, -0.26 |
| 132.4 | A | 0, -0.04 | 3, -0.15 | 29, -0.75 | 7, -0.19 |
| 135.8 | A | 2, -0.18 | 3, -0.18 | 35, -0.91 | 14, -0.42 |
| 136.5 | A | 1, -0.05 | 4, -0.19 | 24, -0.64 | 12, -0.34 |
| 138.3 | A | 1, -0.06 | 6, -0.31 | 25, -0.67 | 5, -0.14 |
| 140.7 | A | 0, -0.04 | 4, -0.21 | 12, -0.36 | 9, -0.27 |
| 142.5 | A | 2, -0.16 | 4, -0.19 | 30, -0.79 | 8, -0.24 |
| 144.9 | A | 1, -0.07 | 2, -0.12 | 24, -0.66 | 9, -0.28 |
| 147.8 | A | 1, -0.05 | 2, -0.12 | 13, -0.38 | 5, -0.17 |
| 151.5 | A | 1, -0.12 | 4, -0.23 | 18, -0.53 | 8, -0.24 |
| 152.9 | A | 3, -0.32 | 3, -0.13 | 19, -0.56 | 8, -0.27 |
| 154.8 | A | 0, -0.02 | 2, -0.11 | 21, -0.63 | 4, -0.13 |
| 159.6 | A | 1, -0.09 | 6, -0.35 | 27, -0.90 | 7, -0.24 |
| 160.1 | A | 1, -0.06 | 2, -0.12 | 26, -0.75 | 7, -0.24 |
| 162.5 | A | 1, -0.09 | 4, -0.26 | 27, -0.82 | 4, -0.16 |
| 163.1 | A | 1, -0.11 | 4, -0.19 | 36, -1.07 | 7, -0.24 |
| 165.0 | A | 6, -0.69 | 6, -0.36 | 14, -0.46 | 11, -0.40 |
| 169.5 | A | 0, -0.05 | 4, -0.22 | 18, -0.61 | 9, -0.31 |
| 170.9 | A | 1, -0.12 | 10, -0.59 | 31, -1.01 | 7, -0.26 |
| 172.4 | A | 0, -0.05 | 7, -0.44 | 30, -1.00 | 12, -0.44 |
| 175.2 | A | 1, -0.13 | 6, -0.37 | 26, -0.91 | 5, -0.17 |
| 176.0 | A | 2, -0.24 | 7, -0.42 | 28, -0.91 | 4, -0.13 |
| 179.7 | A | 2, -0.24 | 9, -0.51 | 22, -0.76 | 8, -0.28 |
| 183.4 | A | 2, -0.25 | 6, -0.38 | 15, -0.56 | 13, -0.52 |
| 185.6 | A | 1, -0.11 | 4, -0.26 | 14, -0.49 | 7, -0.26 |
| 187.0 | A | 1, -0.15 | 4, -0.25 | 16, -0.58 | 5, -0.22 |
| 188.9 | A | 1, -0.13 | 7, -0.51 | 15, -0.52 | 7, -0.26 |
| 190.0 | A | 1, -0.11 | 4, -0.22 | 25, -0.86 | 3, -0.12 |
| 197.3 | A | 3, -0.37 | 5, -0.33 | 17, -0.65 | 4, -0.17 |
| 199.3 | A | 0, -0.03 | 7, -0.46 | 17, -0.63 | 6, -0.27 |
| 200.7 | A | 1, -0.09 | 6, -0.40 | 20, -0.77 | 8, -0.34 |
| 201.7 | A | 1, -0.15 | 6, -0.44 | 28, -1.07 | 8, -0.33 |
| 204.9 | A | 1, -0.15 | 5, -0.38 | 47, -1.97 | 4, -0.20 |
| 206.4 | A | 1, -0.10 | 4, -0.26 | 34, -1.12 | 4, -0.17 |
| 210.1 | A | 2, -0.26 | 7, -0.48 | 20, -0.85 | 7, -0.35 |
| 211.1 | A | 4, -0.48 | 6, -0.41 | 24, -0.87 | 2, -0.10 |
| 217.6 | A | 2, -0.26 | 3, -0.23 | 21, -0.85 | 19, -0.89 |
| 221.5 | A | 2, -0.33 | 6, -0.46 | 20, -0.87 | 3, -0.13 |
| 223.2 | A | 2, -0.37 | 9, -0.68 | 19, -0.80 | 6, -0.26 |
| 225.3 | A | 1, -0.11 | 8, -0.63 | 15, -0.65 | 8, -0.34 |
| 227.0 | A | 5, -0.74 | 4, -0.28 | 13, -0.50 | 6, -0.26 |
| 229.7 | A | 1, -0.18 | 3, -0.27 | 22, -0.95 | 6, -0.25 |
| 234.6 | A | 2, -0.35 | 5, -0.40 | 19, -0.85 | 6, -0.29 |
| 239.3 | A | 2, -0.32 | 9, -0.73 | 14, -0.63 | 4, -0.18 |
| 242.6 | A | 4, -0.83 | 14, -1.24 | 7, -0.45 | 2, -0.11 |
| 244.4 | A | 5, -0.68 | 5, -0.45 | 28, -1.50* | 5, -0.30 |
| 245.5 | A | 3, -0.44 | 5, -0.49 | 23, -0.92 | 4, -0.21 |
| 246.4 | A | 2, -0.34 | 7, -0.54 | 29, -1.11 | 7, -0.32 |
| 248.6 | A | 3, -0.41 | 8, -0.69 | 11, -0.49 | 2, -0.11 |
| 253.9 | A | 4, -0.59 | 9, -0.78 | 6, -0.30 | 2, -0.10 |
| 258.2 | A | 1, -0.09 | 6, -0.50 | 12, -0.63 | 2, -0.08 |
| 261.0 | A | 1, -0.11 | 14, -1.24 | 8, -0.38 | 1, -0.08 |
| 263.5 | A | 2, -0.40 | 10, -0.89 | 22, -1.08 | 5, -0.26 |
| 265.8 | A | 8, -1.13 | 6, -0.55 | 15, -0.69 | 2, -0.13 |
| 271.9 | A | 1, -0.20 | 14, -1.41 | 14, -0.73 | 2, -0.12 |
| 274.6 | A | 1, -0.20 | 19, -1.62 | 14, -0.64 | 3, -0.19 |
| 277.9 | A | 5, -0.74 | 11, -1.09 | 10, -0.55 | 2, -0.14 |
| 283.1 | A | 1, -0.25 | 7, -0.69 | 13, -0.72 | 1, -0.07 |
| 285.7 | A | 8, -1.81 | 5, -0.59 | 7, -0.36 | 2, -0.14 |
| 288.0 | A | 2, -0.35 | 13, -1.58 | 6, -0.30 | 2, -0.15 |
| 288.6 | A | 3, -0.54 | 12, -0.82 | 7, -0.35 | 1, -0.06 |
| 292.1 | A | 2, -0.29 | 9, -0.88 | 5, -0.28 | 1, -0.08 |
| 298.3 | A | 5, -1.08 | 10, -1.02 | 8, -0.47 | 2, -0.12 |
| 303.0 | A | 5, -1.06 | 15, -1.64 | 7, -0.39 | 2, -0.14 |
| 307.7 | A | 5, -1.04 | 5, -0.68 | 7, -0.39 | 3, -0.17 |
| 310.5 | A | 5, -1.52 | 16, -2.41* | 12, -0.80 | 3, -0.17 |
| 311.6 | A | 6, -1.36 | 20, -1.18* | 10, -0.50 | 2, -0.15 |
| 314.6 | A | 11, -2.17* | 11, -1.11 | 5, -0.31 | 2, -0.15 |
| 317.8 | A | 10, -1.56 | 10, -1.10 | 8, -0.46 | 2, -0.12 |
| 319.4 | A | 3, -0.72 | 13, -1.31 | 7, -0.41 | 1, -0.06 |
| 326.5 | A | 13, -2.78 | 12, -1.49 | 3, -0.17 | 1, -0.05 |
| 328.8 | A | 5, -0.95 | 14, -1.45 | 3, -0.16 | 1, -0.08 |
| 334.7 | A | 16, -2.85 | 9, -1.01 | 3, -0.19 | 1, -0.07 |
| 339.1 | A | 4, -0.62 | 18, -1.97 | 9, -0.56 | 3, -0.18 |
| 342.3 | A | 4, -0.70 | 12, -1.48 | 4, -0.24 | 1, -0.08 |
| 350.9 | A | 13, -2.93 | 9, -1.07 | 6, -0.39 | 2, -0.11 |
| 352.4 | A | 10, -2.45 | 12, -1.45 | 7, -0.47 | 1, -0.05 |
| 361.9 | A | 23, -4.85 | 28, -3.73 | 4, -0.31 | 1, -0.08 |
| 362.4 | A | 5, -1.19 | 12, -2.42* | 4, -0.24 | 3, -0.23 |
| 365.5 | A | 7, -1.13 | 30, -2.77* | 4, -0.25 | 2, -0.13 |
| 371.2 | A | 5, -1.09 | 27, -3.08 | 7, -0.47 | 1, -0.10 |
| 376.8 | A | 3, -0.81 | 21, -3.10 | 7, -0.54 | 1, -0.05 |
| 382.4 | A | 4, -1.01 | 50, -5.82 | 10, -0.68 | 1, -0.06 |
| 386.1 | A | 11, -3.08 | 23, -2.90 | 3, -0.24 | 1, -0.06 |
| 395.0 | A | 6, -2.10* | 31, -4.51 | 4, -0.26 | 2, -0.16 |
| 396.8 | A | 5, -3.07* | 33, -4.16 | 3, -0.19 | 1, -0.07 |
| 397.1 | A | 8, -2.15 | 23, -3.08 | 3, -0.25 | 1, -0.06 |
| 403.5 | A | 27, -5.67* | 15, -1.50* | 4, -0.29 | 1, -0.12 |
| 405.6 | A | 13, -3.46 | 25, -4.39* | 2, -0.19 | 1, -0.10 |
| 409.9 | A | 13, -4.47 | 20, -2.27 | 3, -0.23 | 1, -0.07 |
| 414.1 | A | 4, 0.75* | 42, -5.55 | 4, -0.29 | 1, -0.07 |
| 421.6 | A | 38, -10.57* | 13, -1.44 | 3, -0.26 | 1, -0.08 |
| 427.8 | A | 20, -6.76* | 33, -4.85 | 3, -0.26 | 1, -0.10 |
| 430.6 | A | 19, -3.75* | 24, -3.73 | 3, -0.22 | 1, -0.09 |
| 435.3 | A | 5, -1.62* | 17, -2.49 | 8, -0.74 | 1, -0.06 |
| 437.1 | A | 26, -6.37* | 17, -1.89 | 3, -0.27 | 1, -0.13 |
| 438.5 | A | 12, -3.15 | 17, -1.95 | 5, -0.37 | 1, -0.12 |
| 444.4 | A | 13, -5.96* | 9, -1.12 | 10, -0.86 | 1, -0.12 |
| 447.4 | A | 18, -2.76* | 10, -1.34 | 6, -0.41 | 1, -0.09 |
| 452.5 | A | 22, -4.91 | 6, -0.78 | 7, -0.52 | 3, -0.30 |
| 458.1 | A | 16, -6.30* | 8, -1.08 | 8, -0.67 | 1, -0.07 |
| 461.9 | A | 14, -2.64 | 13, -1.84 | 8, -0.66 | 1, -0.06 |
| 465.3 | A | 20, -2.67* | 11, -1.78 | 3, -0.29 | 1, -0.09 |
| 468.3 | A | 13, -0.34* | 11, -1.47 | 9, -0.81 | 1, -0.10 |
| 472.9 | A | 39, -11.75* | 8, -1.16 | 5, -0.39 | 2, -0.19 |
| 484.3 | A | 12, -4.11 | 16, -2.37 | 2, -0.22 | 2, -0.19 |
| 496.6 | A | 10, 2.27* | 8, -1.42 | 2, -0.17 | 1, -0.11 |
| 502.0 | A | 25, -6.14* | 16, -3.05 | 2, -0.18 | 2, -0.19 |
| 505.7 | A | 21, -18.81* | 11, -2.70* | 3, -0.30 | 2, -0.18 |
| 507.1 | A | 17, -2.69* | 14, -1.38* | 2, -0.19 | 2, -0.18 |
| 508.3 | A | 16, -1.32* | 16, -1.75 | 3, -0.25 | 1, -0.11 |
| 517.8 | A | 6, -0.24 | 28, -4.61 | 1, -0.13 | 1, -0.08 |
| 521.4 | A | 29, -8.92* | 11, -1.74 | 3, -0.27 | 1, -0.16 |
| 528.7 | A | 14, -4.80* | 35, -6.42 | 2, -0.17 | 1, -0.09 |
| 530.5 | A | 30, -7.70* | 16, -1.99 | 2, -0.24 | 2, -0.22 |
| 533.8 | A | 4, -1.28* | 45, -7.40* | 0, -0.04 | 0, -0.02 |
| 547.5 | A | 52, -13.07* | 15, -2.30 | 4, -0.44 | 1, -0.11 |
| 572.3 | A | 83, -25.93 | 2, -0.29 | 5, -0.48 | 1, -0.16 |
| 591.4 | A | 83, -28.33 | 2, -0.36 | 6, -0.66 | 0, -0.06 |
| 596.1 | A | 83, -25.31 | 2, -0.36 | 3, -0.39 | 1, -0.06 |

For a small change of mass, or a mode that the element dominates, and unless the mode mixes with a near one of its own symmetry, a shift is close to ω[√(1 − s(1 − m/m′)) − 1], where m and m′ are the two masses and s is the element's share of the kinetic energy. That is exact for a diatomic molecule, and for any mode to first order in the change of mass. For the mode at 591 cm⁻¹ (A) with ¹⁸O that is 591.4 × [√(1 − 0.826 × 0.1111) − 1] = -27.79 cm⁻¹, against -28.33 from the whole matrix. The shifts are harmonic, and leave out the change of volume and the disorder of a mixture of isotopes.

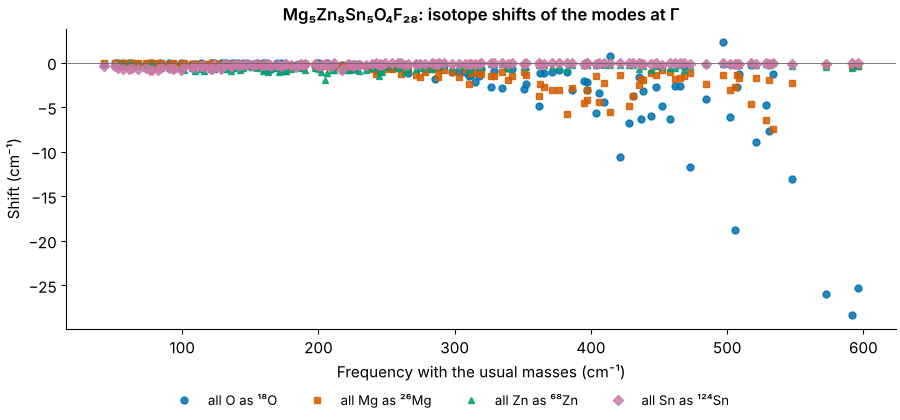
How far each real mode at Γ of polymorph F1 of Mg5Zn8Sn5O4F28 moves when all atoms of one element are given another isotope's mass.
